# The statistical mechanics of Cs3MgZnNiF9

The nominal charges in Cs3MgZnNiF9 are Cs +1, Mg +2, Zn +2, Ni +2 and F -1. This works out the orderings within each of its polymorphs, which polymorph is lowest at each temperature, and whether it would split into other compounds. These energies come from a learned interatomic potential, not from DFT, and are for static structures at zero pressure. Heights are in meV per atom above the lowest state that the search found. A structure is given by its space group, its conventional cell in Å and degrees, and one atom of each site, with its Wyckoff position and fractional coordinates. Wave vectors and meshes refer to the primitive cell that was calculated, which isn't always the one printed. An atom's neighbours are those within 1.2 times the distance of its nearest, with each distance scaled by the two atoms' covalent radii, and any within the sum of those radii.

## Exchanges

The energy in eV to exchange two atoms and relax, from the cheapest to the dearest exchange tried:
In S1, in a cell of 60 atoms: Mg with Ni, 0.12 to 0.13; Mg with Zn, 0.00; Mg with Cs, 3.64 to 4.64; Ni with Zn, 0.11 to 0.12; Ni with Cs, 4.32 to 6.39; Zn with Cs, 2.94 to 4.29.
In S754, in a cell of 60 atoms: Mg with Ni, 0.00 to 0.15; Mg with Zn, 0.00 to 0.03; Mg with Cs, 2.77 to 4.22; Ni with Zn, 0.00 to 0.17; Ni with Cs, 3.64 to 4.83; Zn with Cs, 3.54 to 4.44.
In S910, in a cell of 60 atoms: Mg with Ni, 0.02 to 0.08; Mg with Zn, 0.00 to 0.04; Mg with Cs, 3.12 to 5.31; Ni with Zn, 0.02 to 0.06; Ni with Cs, 3.09 to 4.76; Zn with Cs, 2.64 to 4.36.
In S1212, in a cell of 60 atoms: Mg with Ni, 0.02 to 0.03; Mg with Zn, 0.01; Mg with Cs, 2.46 to 2.76; Ni with Zn, -0.02 to -0.01; Ni with Cs, 3.17 to 3.20; Zn with Cs, 2.28 to 2.52.

## Framework F1

Framework F1 was taken from state S1. In its cell of 60 atoms, Mg, Ni and Zn share sites, which gives 34650 arrangements. With the shared sites taken as alike it has space group R-3m, and 8 symmetry operations map the cell on itself. Symmetry leaves 4389 distinct ones, and all were relaxed.

At 900 K, kT = 0.07756 eV. For F1, the 10 largest terms g exp(−ΔE/kT), with ΔE in eV for the cell of 60 atoms above its lowest ordering, and g the number of arrangements that an ordering stands for:
8 × exp(−0.0018/0.07756) = 7.816
8 × exp(−0.0020/0.07756) = 7.792
8 × exp(−0.0034/0.07756) = 7.655
8 × exp(−0.0037/0.07756) = 7.631
8 × exp(−0.0039/0.07756) = 7.608
8 × exp(−0.0043/0.07756) = 7.572
4 × exp(−0.0000/0.07756) = 4
4 × exp(−0.0008/0.07756) = 3.96
4 × exp(−0.0008/0.07756) = 3.96
4 × exp(−0.0008/0.07756) = 3.957
The other 4379 orderings add 1085.
Z = 1147, so F = −kT ln Z = -0.5464 eV for the cell, or -9.11 meV/atom. The mean ΔE is 0.1987 eV, so S = ln Z + ⟨ΔE⟩/kT = 7.045 + 2.563 = 9.607 k for the cell, against ln 34650 = 10.453 k for a random arrangement.

The lowest ordering of F1:
P-1; a 8.184, b 10.570, c 11.896, α 81.5, β 72.2, γ 77.6
Cs 2i 0.852 0.144 0.284
Cs 2i 0.626 0.750 0.874
Cs 2i 0.101 0.645 0.033
Cs 2i 0.876 0.250 0.624
Cs 2i 0.397 0.357 0.466
Cs 2i 0.351 0.144 0.784
Mg 2i 0.476 0.563 0.156
Mg 2i 0.276 0.938 0.090
Zn 2i 0.774 0.940 0.594
Zn 2i 0.026 0.440 0.340
Ni 1f 0.500 0.000 0.500
Ni 2i 0.748 0.501 0.249
Ni 1a 0.000 0.000 0.000
F 1b 0.000 0.000 0.500
F 2i 0.253 0.997 0.247
F 2i 0.125 0.250 0.373
F 2i 0.030 0.899 0.150
F 2i 0.740 0.899 0.438
F 2i 0.387 0.610 0.796
F 2i 0.252 0.503 0.246
F 1e 0.500 0.500 0.000
F 2i 0.376 0.750 0.123
F 2i 0.280 0.399 0.902
F 2i 0.989 0.400 0.186
F 2i 0.632 0.114 0.544
F 2i 0.225 0.600 0.600
F 2i 0.507 0.602 0.310
F 2i 0.864 0.889 0.955
F 1d 0.500 0.000 0.000
F 2i 0.524 0.899 0.652
F 2i 0.241 0.899 0.938
F 2i 0.881 0.614 0.294
F 1g 0.000 0.500 0.500
Cs has 12 F at 3.02–3.24 Å; Mg has 6 F at 2.00–2.03 Å; Zn has 6 F at 2.03–2.08 Å; Ni has 6 F at 2.00 Å.
Volume 15.88 Å³/atom. Energy 0.0 meV/atom.

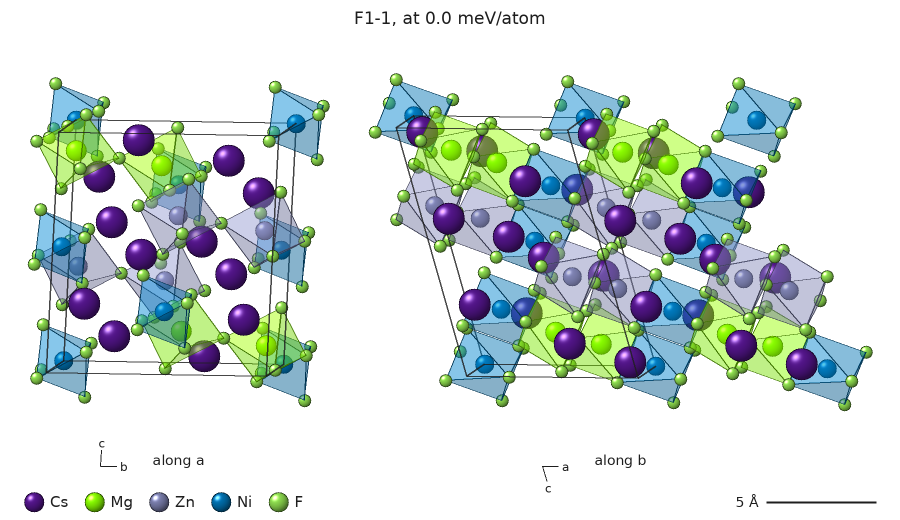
F1-1, at 0.0 meV/atom, seen along a (left) and along b (right), with its conventional cell outlined. Polyhedra are drawn round Mg, Zn and Ni, and the bonds of Cs are left out.

The special quasirandom structure of F1, relaxed:
P1; a 8.181, b 10.584, c 11.901, α 81.5, β 72.3, γ 77.5
Cs 0.855 0.144 0.284
Cs 0.624 0.750 0.874
Cs 0.142 0.857 0.715
Cs 0.103 0.644 0.035
Cs 0.873 0.248 0.627
Cs 0.398 0.356 0.466
Cs 0.355 0.143 0.786
Cs 0.126 0.752 0.376
Cs 0.646 0.856 0.215
Cs 0.603 0.643 0.534
Cs 0.376 0.250 0.123
Cs 0.892 0.357 0.965
Mg 0.500 0.000 0.500
Mg 0.248 0.500 0.750
Mg 0.024 0.440 0.344
Mg 0.976 0.560 0.658
Zn 0.472 0.560 0.158
Zn 0.275 0.939 0.091
Zn 0.751 0.500 0.250
Zn 0.224 0.063 0.409
Ni 0.728 0.061 0.908
Ni 0.521 0.440 0.838
Ni 0.999 0.000 0.000
Ni 0.771 0.938 0.591
F 0.999 0.999 0.501
F 0.250 0.001 0.250
F 0.126 0.253 0.377
F 0.024 0.900 0.151
F 0.738 0.899 0.438
F 0.381 0.612 0.793
F 0.972 0.101 0.848
F 0.265 0.100 0.564
F 0.617 0.385 0.205
F 0.248 0.499 0.253
F 0.500 0.499 0.998
F 0.373 0.750 0.125
F 0.276 0.400 0.899
F 0.995 0.399 0.190
F 0.633 0.110 0.544
F 0.221 0.599 0.601
F 0.508 0.601 0.313
F 0.864 0.888 0.955
F 0.500 0.001 0.998
F 0.749 0.999 0.750
F 0.624 0.250 0.874
F 0.526 0.899 0.650
F 0.238 0.899 0.937
F 0.887 0.612 0.297
F 0.477 0.100 0.351
F 0.758 0.101 0.061
F 0.117 0.389 0.706
F 0.751 0.500 0.748
F 0.001 0.500 0.501
F 0.875 0.747 0.625
F 0.781 0.398 0.403
F 0.487 0.400 0.687
F 0.131 0.114 0.044
F 0.723 0.601 0.098
F 0.011 0.599 0.810
F 0.370 0.888 0.456
Cs has 12 F at 3.02–3.23 Å; Mg has 6 F at 1.97–2.04 Å; Zn has 6 F at 2.02–2.08 Å; Ni has 6 F at 1.99–2.04 Å.
Volume 15.91 Å³/atom. Energy +6.1 meV/atom.

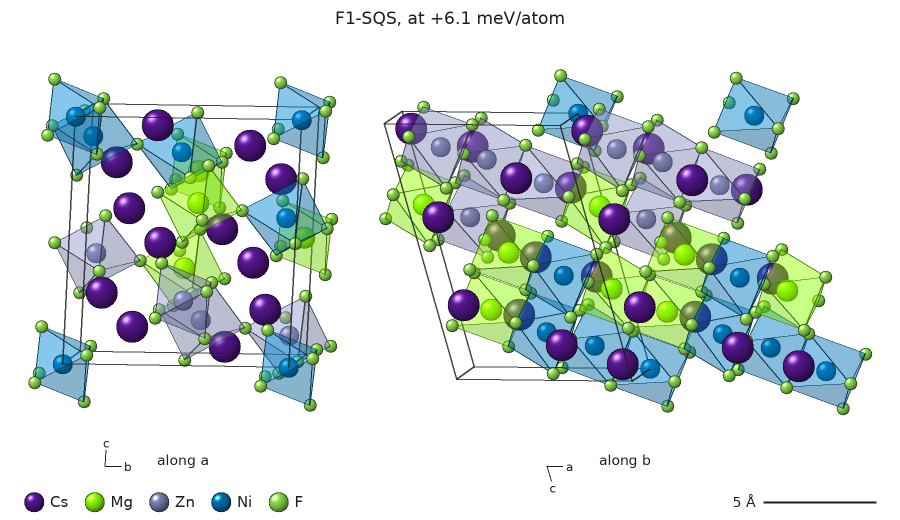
F1-SQS, at +6.1 meV/atom, seen along a (left) and along b (right), with its conventional cell outlined. Polyhedra are drawn round Mg, Zn and Ni, and the bonds of Cs are left out.

## Framework F2

Framework F2 was taken from state S754. In its cell of 60 atoms, Mg, Ni and Zn share sites, which gives 34650 arrangements. With the shared sites taken as alike it has space group R-3m, and 12 symmetry operations map the cell on itself. 1112 distinct ones were relaxed. A lattice cluster expansion proposed most of them, by importance sampling, but every energy is the potential's own.

At 900 K, kT = 0.07756 eV. For F2, the 10 largest terms g exp(−ΔE/kT), with ΔE in eV for the cell of 60 atoms above its lowest ordering, and g the number of arrangements that an ordering stands for:
12 × exp(−0.0000/0.07756) = 12
12 × exp(−0.0014/0.07756) = 11.79
12 × exp(−0.0296/0.07756) = 8.195
12 × exp(−0.0298/0.07756) = 8.176
12 × exp(−0.0299/0.07756) = 8.157
107.2 × exp(−0.2000/0.07756) = 8.134
21.19 × exp(−0.0744/0.07756) = 8.121
12 × exp(−0.0312/0.07756) = 8.025
12 × exp(−0.0314/0.07756) = 8.001
12 × exp(−0.0315/0.07756) = 7.994
The other 1102 orderings add 1011.
Z = 1099, so F = −kT ln Z = -0.5431 eV for the cell, or -9.05 meV/atom. The mean ΔE is 0.1861 eV, so S = ln Z + ⟨ΔE⟩/kT = 7.003 + 2.400 = 9.402 k for the cell, against ln 34650 = 10.453 k for a random arrangement.

The lowest ordering of F2:
P1; a 10.366, b 10.468, c 10.468, α 60.0, β 80.3, γ 70.3
Cs 0.390 0.203 0.333
Cs 0.855 0.047 0.331
Cs 0.609 0.796 0.666
Cs 0.145 0.951 0.666
Cs 0.390 0.870 0.999
Cs 0.855 0.713 0.001
Cs 0.609 0.463 0.332
Cs 0.142 0.619 0.333
Cs 0.390 0.536 0.666
Cs 0.855 0.383 0.665
Cs 0.609 0.130 0.999
Cs 0.144 0.285 0.999
Mg 0.781 0.072 0.666
Mg 0.998 0.000 0.998
Mg 0.998 0.669 0.665
Mg 0.998 0.332 0.334
Zn 0.215 0.928 0.332
Zn 0.215 0.594 0.000
Zn 0.783 0.405 0.999
Zn 0.216 0.261 0.666
Ni 0.499 0.833 0.332
Ni 0.778 0.740 0.332
Ni 0.499 0.500 0.999
Ni 0.500 0.166 0.666
F 0.883 0.038 0.833
F 0.115 0.961 0.162
F 0.637 0.979 0.807
F 0.637 0.120 0.524
F 0.365 0.021 0.189
F 0.635 0.930 0.332
F 0.883 0.206 0.499
F 0.366 0.068 0.666
F 0.115 0.131 0.333
F 0.365 0.878 0.475
F 0.115 0.792 0.502
F 0.883 0.871 0.666
F 0.883 0.706 0.501
F 0.115 0.628 0.829
F 0.635 0.645 0.475
F 0.635 0.787 0.190
F 0.365 0.687 0.856
F 0.634 0.598 0.999
F 0.883 0.874 0.163
F 0.365 0.735 0.332
F 0.115 0.798 0.999
F 0.364 0.544 0.142
F 0.115 0.457 0.170
F 0.883 0.536 0.333
F 0.883 0.371 0.170
F 0.115 0.294 0.496
F 0.634 0.311 0.142
F 0.634 0.455 0.856
F 0.365 0.354 0.523
F 0.637 0.262 0.666
F 0.883 0.542 0.829
F 0.364 0.401 0.999
F 0.115 0.465 0.666
F 0.366 0.211 0.809
F 0.115 0.125 0.835
F 0.883 0.202 0.998
Cs has 12 F at 2.92–3.19 Å; Mg has 6 F at 2.01–2.07 Å; Zn has 6 F at 2.03–2.10 Å; Ni has 6 F at 1.98–2.04 Å.
Volume 15.44 Å³/atom. Energy +4.4 meV/atom.

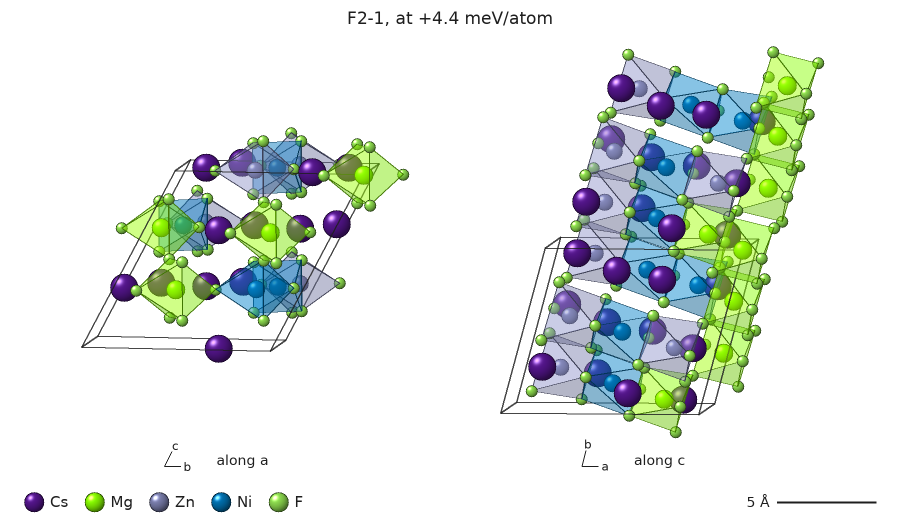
F2-1, at +4.4 meV/atom, seen along a (left) and along c (right), with its conventional cell outlined. Polyhedra are drawn round Mg, Zn and Ni, and the bonds of Cs are left out.

The special quasirandom structure of F2, relaxed:
P1; a 10.358, b 10.477, c 10.479, α 120.0, β 99.7, γ 99.7
Cs 0.387 0.796 0.462
Cs 0.854 0.955 0.620
Cs 0.612 0.205 0.538
Cs 0.142 0.048 0.382
Cs 0.388 0.130 0.131
Cs 0.856 0.286 0.285
Cs 0.611 0.539 0.206
Cs 0.140 0.383 0.048
Cs 0.386 0.464 0.797
Cs 0.857 0.617 0.955
Cs 0.610 0.869 0.871
Cs 0.144 0.714 0.716
Mg 0.999 0.998 0.997
Mg 0.498 0.167 0.834
Mg 0.219 0.075 0.743
Mg 0.782 0.595 0.597
Zn 0.782 0.929 0.260
Zn 0.999 0.668 0.337
Zn 0.500 0.501 0.501
Zn 0.216 0.403 0.404
Ni 0.999 0.334 0.669
Ni 0.775 0.258 0.926
Ni 0.499 0.834 0.168
Ni 0.221 0.742 0.075
F 0.883 0.961 0.124
F 0.116 0.039 0.874
F 0.633 0.022 0.211
F 0.633 0.879 0.355
F 0.364 0.982 0.790
F 0.631 0.069 0.737
F 0.882 0.793 0.296
F 0.363 0.932 0.265
F 0.117 0.875 0.542
F 0.364 0.123 0.650
F 0.116 0.207 0.707
F 0.883 0.132 0.465
F 0.881 0.294 0.793
F 0.115 0.371 0.542
F 0.632 0.352 0.879
F 0.631 0.210 0.020
F 0.364 0.310 0.455
F 0.640 0.405 0.406
F 0.882 0.125 0.960
F 0.364 0.263 0.931
F 0.115 0.201 0.201
F 0.364 0.454 0.311
F 0.116 0.541 0.373
F 0.881 0.461 0.129
F 0.883 0.629 0.464
F 0.116 0.707 0.208
F 0.639 0.690 0.548
F 0.639 0.547 0.690
F 0.362 0.647 0.122
F 0.633 0.735 0.069
F 0.884 0.461 0.630
F 0.364 0.598 0.599
F 0.115 0.538 0.872
F 0.363 0.789 0.980
F 0.115 0.874 0.039
F 0.884 0.796 0.796
Cs has 12 F at 2.92–3.18 Å; Mg has 6 F at 1.96–2.07 Å; Zn has 6 F at 2.01–2.10 Å; Ni has 6 F at 1.98–2.08 Å.
Volume 15.46 Å³/atom. Energy +10.3 meV/atom.

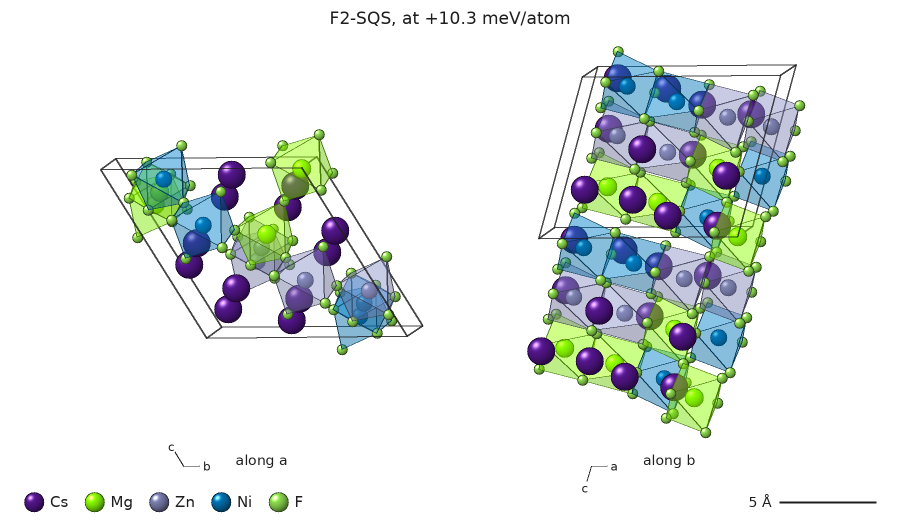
F2-SQS, at +10.3 meV/atom, seen along a (left) and along b (right), with its conventional cell outlined. Polyhedra are drawn round Mg, Zn and Ni, and the bonds of Cs are left out.

## Framework F3

Framework F3 was taken from state S910. In its cell of 60 atoms, Mg, Ni and Zn share sites, which gives 34650 arrangements. With the shared sites taken as alike it has space group P63/mmc, and 16 symmetry operations map the cell on itself. 1505 distinct ones were relaxed. A lattice cluster expansion proposed most of them, by importance sampling, but every energy is the potential's own.

At 900 K, kT = 0.07756 eV. For F3, the 10 largest terms g exp(−ΔE/kT), with ΔE in eV for the cell of 60 atoms above its lowest ordering, and g the number of arrangements that an ordering stands for:
88.72 × exp(−0.0689/0.07756) = 36.47
143.3 × exp(−0.1098/0.07756) = 34.77
61.98 × exp(−0.0523/0.07756) = 31.6
50.3 × exp(−0.0395/0.07756) = 30.23
80.07 × exp(−0.0895/0.07756) = 25.24
61.61 × exp(−0.0693/0.07756) = 25.21
75.39 × exp(−0.0850/0.07756) = 25.21
82.54 × exp(−0.0928/0.07756) = 24.94
65.72 × exp(−0.0759/0.07756) = 24.7
86.27 × exp(−0.0978/0.07756) = 24.45
The other 1495 orderings add 8863.
Z = 9146, so F = −kT ln Z = -0.7074 eV for the cell, or -11.79 meV/atom. The mean ΔE is 0.0917 eV, so S = ln Z + ⟨ΔE⟩/kT = 9.121 + 1.182 = 10.303 k for the cell, against ln 34650 = 10.453 k for a random arrangement.

The lowest ordering of F3:
C2/m; a 30.732, b 6.006, c 10.403, α 90.0, β 109.8, γ 90.0
Cs 4i 0.376 0.500 0.876
Cs 4i 0.124 0.500 0.624
Cs 4i 0.048 0.500 0.215
Cs 4i 0.299 0.000 0.634
Cs 4i 0.048 0.000 0.714
Cs 4i 0.299 0.500 0.131
Mg 4i 0.325 0.500 0.492
Mg 4i 0.250 0.500 0.746
Zn 2d 0.000 0.500 0.500
Zn 4i 0.325 0.000 0.992
Zn 2a 0.000 0.000 0.000
Ni 4i 0.422 0.500 0.589
Ni 4i 0.423 0.000 0.090
F 8j 0.289 0.253 0.870
F 4i 0.040 0.000 0.207
F 8j 0.374 0.711 0.611
F 4i 0.126 0.000 0.600
F 8j 0.211 0.250 0.627
F 8j 0.040 0.249 0.456
F 8j 0.461 0.751 0.044
F 4i 0.211 0.500 0.874
F 4i 0.289 0.500 0.622
F 4i 0.375 0.000 0.900
F 4i 0.039 0.500 0.706
F 8j 0.375 0.213 0.113
Cs has 12 F at 2.95–3.09 Å; Mg has 6 F at 2.02–2.06 Å; Zn has 6 F at 2.05–2.09 Å; Ni has 6 F at 2.02–2.05 Å.
Volume 15.06 Å³/atom. Energy +11.1 meV/atom.

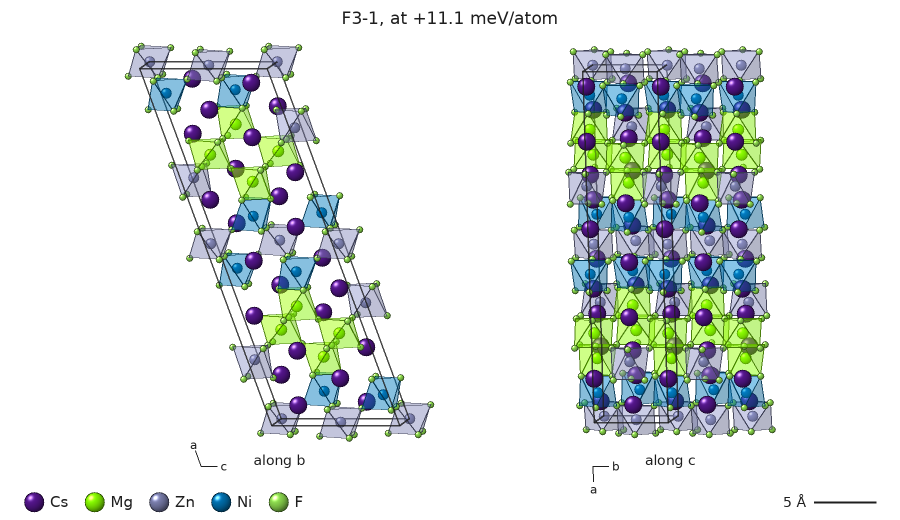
F3-1, at +11.1 meV/atom, seen along b (left) and along c (right), with its conventional cell outlined. Polyhedra are drawn round Mg, Zn and Ni, and the bonds of Cs are left out.

The special quasirandom structure of F3, relaxed:
Cm; a 30.730, b 6.006, c 10.403, α 90.0, β 109.8, γ 90.0
Cs 2a 0.124 0.000 0.125
Cs 2a 0.374 0.000 0.375
Cs 2a 0.451 0.000 0.786
Cs 2a 0.048 0.500 0.214
Cs 2a 0.202 0.500 0.370
Cs 2a 0.297 0.000 0.629
Cs 2a 0.125 0.500 0.624
Cs 2a 0.375 0.500 0.875
Cs 2a 0.450 0.500 0.284
Cs 2a 0.048 0.000 0.716
Cs 2a 0.201 0.000 0.866
Cs 2a 0.298 0.500 0.134
Mg 2a 0.250 0.500 0.752
Mg 2a 0.499 0.000 0.501
Mg 2a 0.174 0.500 0.006
Mg 2a 0.325 0.000 0.991
Zn 2a 0.249 0.000 0.248
Zn 2a 0.075 0.000 0.410
Zn 2a 0.423 0.000 0.092
Zn 2a 0.000 0.000 0.999
Ni 2a 0.173 0.000 0.508
Ni 2a 0.326 0.500 0.495
Ni 2a 0.423 0.500 0.589
Ni 2a 0.077 0.500 0.909
F 4b 0.210 0.748 0.125
F 2a 0.460 0.500 0.793
F 4b 0.125 0.213 0.389
F 4b 0.375 0.288 0.612
F 2a 0.374 0.500 0.400
F 4b 0.289 0.749 0.373
F 4b 0.460 0.752 0.543
F 4b 0.039 0.252 0.956
F 2a 0.289 0.000 0.120
F 2a 0.039 0.000 0.206
F 2a 0.210 0.000 0.377
F 2a 0.125 0.500 0.098
F 4b 0.211 0.251 0.629
F 2a 0.460 0.000 0.297
F 4b 0.125 0.711 0.887
F 4b 0.373 0.789 0.111
F 2a 0.373 0.000 0.899
F 4b 0.289 0.251 0.873
F 4b 0.460 0.251 0.044
F 4b 0.038 0.746 0.457
F 2a 0.289 0.500 0.625
F 2a 0.039 0.500 0.705
F 2a 0.210 0.500 0.877
F 2a 0.125 0.000 0.602
Cs has 12 F at 2.94–3.11 Å; Mg has 6 F at 2.01–2.07 Å; Zn has 6 F at 2.04–2.10 Å; Ni has 6 F at 2.02–2.06 Å.
Volume 15.06 Å³/atom. Energy +11.7 meV/atom.

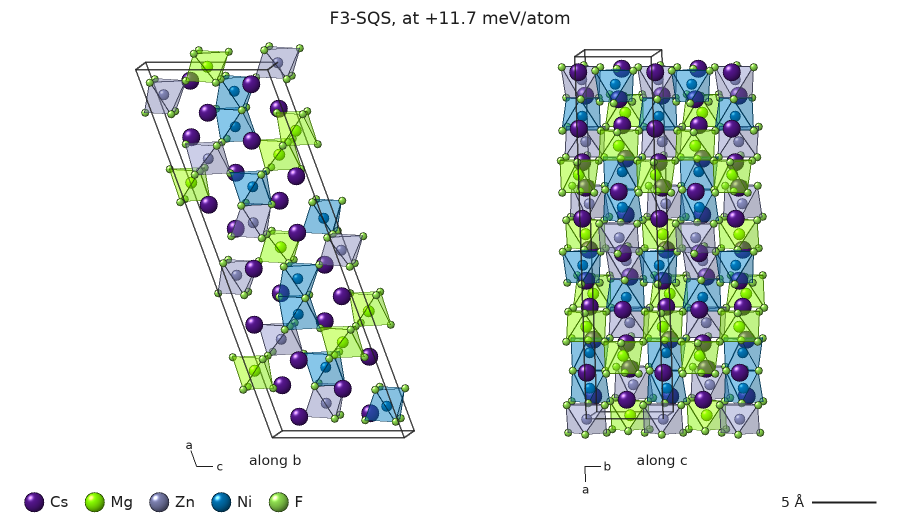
F3-SQS, at +11.7 meV/atom, seen along b (left) and along c (right), with its conventional cell outlined. Polyhedra are drawn round Mg, Zn and Ni, and the bonds of Cs are left out.

## Framework F4

Framework F4 was taken from state S1212. In its cell of 60 atoms, Mg, Ni and Zn share sites, which gives 34650 arrangements. With the shared sites taken as alike it has space group Pm-3m, and 192 symmetry operations map the cell on itself. Symmetry leaves 805 distinct ones, and all were relaxed.

At 300 K, kT = 0.02585 eV. For F4, the 10 largest terms g exp(−ΔE/kT), with ΔE in eV for the cell of 60 atoms above its lowest ordering, and g the number of arrangements that an ordering stands for:
48 × exp(−0.0109/0.02585) = 31.46
48 × exp(−0.0147/0.02585) = 27.18
48 × exp(−0.0191/0.02585) = 22.89
48 × exp(−0.0193/0.02585) = 22.73
48 × exp(−0.0206/0.02585) = 21.6
48 × exp(−0.0211/0.02585) = 21.25
48 × exp(−0.0215/0.02585) = 20.86
48 × exp(−0.0216/0.02585) = 20.82
48 × exp(−0.0216/0.02585) = 20.82
48 × exp(−0.0226/0.02585) = 20.06
The other 795 orderings add 5873.
Z = 6103, so F = −kT ln Z = -0.2253 eV for the cell, or -3.76 meV/atom. The mean ΔE is 0.0418 eV, so S = ln Z + ⟨ΔE⟩/kT = 8.717 + 1.617 = 10.333 k for the cell, against ln 34650 = 10.453 k for a random arrangement.

At 900 K, kT = 0.07756 eV. For F4, the 10 largest terms g exp(−ΔE/kT), with ΔE in eV for the cell of 60 atoms above its lowest ordering, and g the number of arrangements that an ordering stands for:
48 × exp(−0.0109/0.07756) = 41.7
48 × exp(−0.0147/0.07756) = 39.71
48 × exp(−0.0191/0.07756) = 37.5
48 × exp(−0.0193/0.07756) = 37.42
48 × exp(−0.0206/0.07756) = 36.78
48 × exp(−0.0211/0.07756) = 36.59
48 × exp(−0.0215/0.07756) = 36.36
48 × exp(−0.0216/0.07756) = 36.33
48 × exp(−0.0216/0.07756) = 36.33
48 × exp(−0.0226/0.07756) = 35.88
The other 795 orderings add 1.853e+04.
Z = 1.89e+04, so F = −kT ln Z = -0.7637 eV for the cell, or -12.73 meV/atom. The mean ΔE is 0.0459 eV, so S = ln Z + ⟨ΔE⟩/kT = 9.847 + 0.592 = 10.439 k for the cell, against ln 34650 = 10.453 k for a random arrangement.

For F4 against temperature: the mean energy and the free energy of the arrangements (meV/atom above the lowest state, without vibrations), their entropy and heat capacity (k per atom), the lowest ordering's share, and the Warren–Cowley parameters of nearest shared sites (Mg-Ni, Mg-Zn, Ni-Zn), which are negative where unlike neighbours are commoner than by chance. Where the atoms' sizes differ much, that shell can miss the longer bonds, and since the parameters are normalised by the overall composition they can then pass their usual bounds. An ordering's symmetry copies count as arrangements here. A random arrangement's entropy is 0.174 k per atom.
100 K: E +47.0, F +45.7, S 0.158, C 0.032, lowest 1.6%, α 0.20 0.04 -0.42
200 K: E +47.2, F +44.2, S 0.170, C 0.008, lowest 0.2%, α 0.07 -0.02 -0.25
300 K: E +47.2, F +42.8, S 0.172, C 0.004, lowest 0.1%, α 0.02 -0.04 -0.19
450 K: E +47.3, F +40.5, S 0.173, C 0.002, lowest 0.1%, α -0.02 -0.06 -0.16
600 K: E +47.3, F +38.3, S 0.174, C 0.001, lowest under 0.05%, α -0.04 -0.07 -0.14
750 K: E +47.3, F +36.1, S 0.174, C 0.001, lowest under 0.05%, α -0.05 -0.07 -0.13
900 K: E +47.3, F +33.8, S 0.174, C 0.000, lowest under 0.05%, α -0.05 -0.07 -0.12
1050 K: E +47.3, F +31.6, S 0.174, C 0.000, lowest under 0.05%, α -0.06 -0.08 -0.12
1200 K: E +47.3, F +29.3, S 0.174, C 0.000, lowest under 0.05%, α -0.06 -0.08 -0.12
1500 K: E +47.3, F +24.8, S 0.174, C 0.000, lowest under 0.05%, α -0.07 -0.08 -0.11
1800 K: E +47.3, F +20.3, S 0.174, C 0.000, lowest under 0.05%, α -0.07 -0.08 -0.11

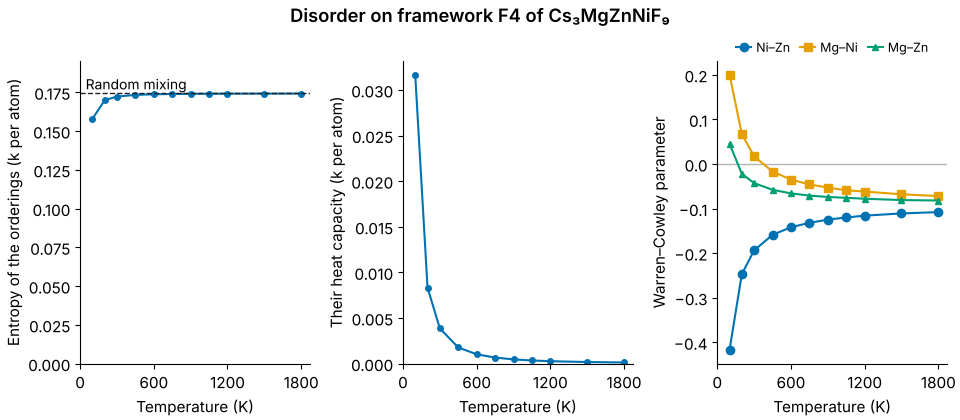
The orderings of framework F4 in equilibrium, without vibrations. Their entropy is 0.172 k per atom at 300 K and 0.174 at 900 K, against 0.174 for random mixing. A negative Warren–Cowley parameter means that unlike neighbours are commoner than by chance.

The lowest ordering of F4:
P4/nmm (origin choice 1); a 5.897, b 5.897, c 12.507, α 90.0, β 90.0, γ 90.0
Cs 2a 0.000 0.000 0.000
Cs 4f 0.500 0.500 0.332
Mg 2c 0.000 0.500 0.500
Zn 2c 0.000 0.500 0.167
Ni 2c 0.500 0.000 0.167
F 2c 0.000 0.500 0.999
F 8j 0.252 0.248 0.167
F 2c 0.500 0.000 0.334
F 2c 0.000 0.500 0.335
F 4e 0.750 0.750 0.500
Cs has 12 F at 2.94–2.96 Å; Mg has 6 F at 2.07–2.09 Å; Zn has 6 F at 2.09–2.10 Å; Ni has 6 F at 2.07–2.08 Å.
Volume 14.50 Å³/atom. Energy +46.5 meV/atom.

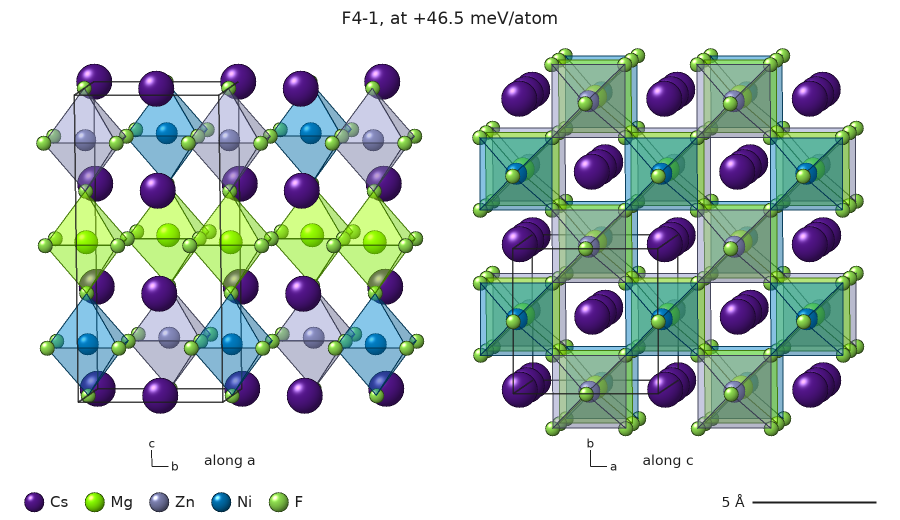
F4-1, at +46.5 meV/atom, seen along a (left) and along c (right), with its conventional cell outlined. Polyhedra are drawn round Mg, Zn and Ni, and the bonds of Cs are left out.

The special quasirandom structure of F4, relaxed:
P4mm; a 8.339, b 8.339, c 12.510, α 90.0, β 90.0, γ 90.0
Cs 4d 0.249 0.751 0.001
Cs 4d 0.750 0.750 0.666
Cs 4d 0.251 0.251 0.334
Mg 1b 0.500 0.500 0.833
Mg 2c 0.500 0.000 0.833
Mg 1a 0.000 0.000 0.500
Zn 1a 0.000 0.000 0.832
Zn 2c 0.500 0.000 0.167
Zn 1b 0.500 0.500 0.166
Ni 2c 0.500 0.000 0.501
Ni 1b 0.500 0.500 0.501
Ni 1a 0.000 0.000 0.169
F 2c 0.000 0.500 0.999
F 1a 0.000 0.000 0.002
F 1b 0.500 0.500 0.998
F 4f 0.250 0.500 0.833
F 4e 0.000 0.252 0.833
F 1b 0.500 0.500 0.667
F 2c 0.500 0.000 0.667
F 1a 0.000 0.000 0.664
F 4f 0.750 0.500 0.501
F 4e 0.750 0.000 0.500
F 1a 0.000 0.000 0.335
F 1b 0.500 0.500 0.336
F 2c 0.500 0.000 0.336
F 4f 0.500 0.750 0.167
F 4e 0.000 0.751 0.168
Cs has 12 F at 2.93–2.96 Å; Mg has 6 F at 2.06–2.09 Å; Zn has 6 F at 2.08–2.12 Å; Ni has 6 F at 2.07–2.09 Å.
Volume 14.50 Å³/atom. Energy +47.2 meV/atom.

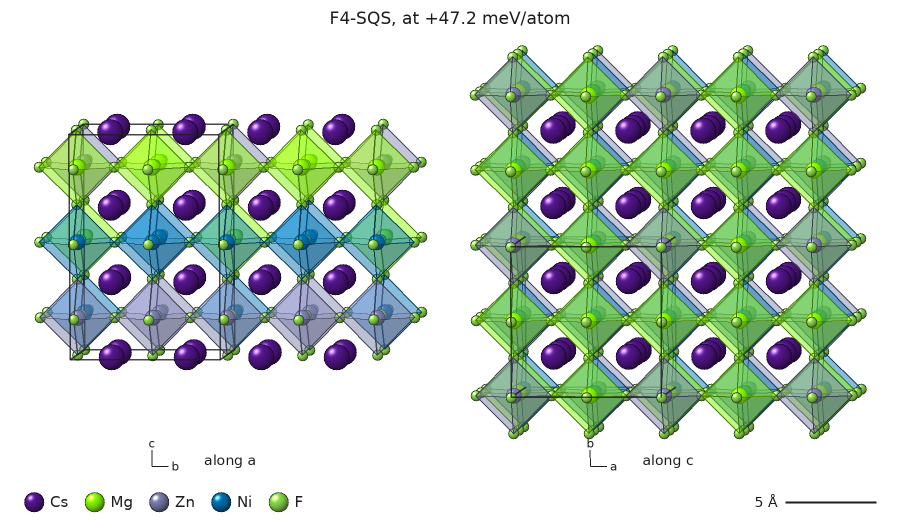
F4-SQS, at +47.2 meV/atom, seen along a (left) and along c (right), with its conventional cell outlined. Polyhedra are drawn round Mg, Zn and Ni, and the bonds of Cs are left out.

## Competing phases

245 phases of these elements were relaxed in the same potential. They are known or predicted structures, some with an element swapped. The lowest mixture of them with the composition Cs3MgZnNiF9, by shares of the atoms, with formation energies in eV per atom:
0.3333 of CsNiF3 (R-3m), -2.5854
0.0286 of MgF2 (P42/mnm), -3.8639
0.3048 of Cs7Mg6F19 (C2/m), -3.4828
0.3333 of CsZnF3 (R-3m), -2.8041
The mixture's formation energy is -2.9683 and that of the lowest state of Cs3MgZnNiF9 is -2.9746 eV per atom, so the crystal lies 6.2 meV/atom below the mixture at 0 K, without zero-point energy. At 0 K in this potential, Cs3MgZnNiF9 is stable against decomposition into CsNiF3, MgF2, Cs7Mg6F19 and CsZnF3. A competing phase that the list lacks would raise that height.

Other phases, with the space group that each started in, its formation energy in eV per atom and its height in meV per atom above that mixture's plane, which isn't unique, as the mixture has fewer phases than elements:
Ni (Fm-3m) 0.000, 0
Cs4Zn3F10 (Cmce) -2.826, +1
Cs4Mg3F10 (Cmce) -3.453, +1
CsMgF3 (R-3m) -3.514, +1
Cs4Ni3F10 (Cmce) -2.632, +2
Cs7Zn4F15 (P21/c) -2.841, +7
MgF2 (Pbcn) -3.856, +8
Cs7Ni4F15 (P21/c) -2.671, +9
Cs7Mg4F15 (P21/c) -3.385, +9
Cs2ZnF4 (I4/mmm) -2.846, +12
CsNiF3 (P63/mmc) -2.573, +12
Cs3Zn2F7 (I4/mmm) -2.817, +19
Cs2NiF4 (I4/mmm) -2.683, +19
Mg2NiF6 (P42/mnm) -3.327, +20
Cs2MgF4 (I4/mmm) -3.346, +21
Ni (P63/mmc) 0.021, +21
Cs3Mg2F7 (I4/mmm) -3.399, +29
Cs3Ni2F7 (I4/mmm) -2.624, +29
MgNiF4 (I41md) -3.059, +30
CsZnF3 (Pm-3m) -2.774, +31
MgZnF4 (Pnc2) -3.240, +32
MgZn2F6 (P42/mnm) -3.040, +34
CsMgF3 (Pm-3m) -3.471, +45
Cs2Mg3F8 (C2/m) -3.550, +46
ZnF2 (P42/mnm) -2.630, +48
Cs2ZnF4 (Pnma) -2.809, +49
ZnF2 (Pbcn) -2.628, +51
Cs2Zn3F8 (C2/m) -2.724, +51
ZnNi2F6 (P42/mnm) -2.382, +53
NiF2 (P42/mnm) -2.257, +56
NiF2 (Pnnm) -2.257, +56
Cs2Ni3F8 (C2/m) -2.462, +61
Cs3ZnF5 (I4/mcm) -2.826, +62
MgF2 (Pa-3) -3.802, +62
ZnNi8 (I4/mmm) -0.055, +67
NiF2 (Pbcn) -2.246, +67
ZnNi7 (Fm-3m) -0.068, +69
MgNi2F6 (P-31m) -2.761, +70
Cs4NiF6 (R-3c) -2.729, +79
Ni (Im-3m) 0.082, +82
Cs4MgF6 (R-3c) -3.141, +90
ZnNi5 (Cmmm) -0.091, +92
Cs2MgF4 (Pnma) -3.274, +92
Cs3MgF5 (I4/mcm) -3.188, +95
ZnNi4 (I4/m) -0.109, +110
Zn3Ni13 (Amm2) -0.093, +112
CsNi2F5 (Imma) -2.347, +137
ZnNi3 (I4/mmm) -0.134, +139
ZnNi3 (Pm-3m) -0.129, +145
ZnNi3 (P63/mmc) -0.128, +145
CsF (Fm-3m) -2.844, +149
Zn3Ni7 (C2/m) -0.161, +167
ZnNi2 (Pnma) -0.182, +183
Zn3Ni5 (Cmmm) -0.204, +206
CsF (Pm-3m) -2.770, +223
Zn3Ni4 (R-3) -0.242, +227
ZnNi (P4/mmm) -0.289, +258
ZnNi (Pm-3m) -0.285, +262
Cs3NiF6 (Fm-3m) -2.567, +270
Cs3NiF6 (P21/c) -2.567, +270
CsNi2F6 (Imma) -2.303, +291
CsNi2F6 (Fd-3m) -2.302, +291
CsMgNiF6 (Imma) -2.818, +292
Zn4Ni5 (I4/mmm) -0.192, +294
Cs2NiF5 (P4/mmm) -2.502, +296
CsZnNiF6 (Imma) -2.408, +306
Zn6Ni5 (Immm) -0.234, +362
MgNi11 (C2/m) -0.011, +376
Cs3Ni2F9 (P63/mmc) -2.364, +406
Cs6F5 (C2/m) -2.528, +422
Zn4Ni3 (P63/m) -0.202, +423
Zn3Ni2 (P4/mmm) -0.231, +425
Cs3Zn2F8 (R-3m) -2.457, +427
Zn5Ni3 (I4/mmm) -0.230, +454
Cs3NiF7 (P4/mbm) -2.437, +458
CsNiF4 (P4/nmm) -2.268, +464
Zn12Ni7 (Pbam) -0.224, +467
Cs2Zn2F7 (Cmmm) -2.396, +468
CsNiF4 (P4/nmm) -2.263, +470
Cs3ZnF6 (C2/m) -2.476, +470
CsNi3F9 (P6/mmm) -2.126, +471
MgNi8 (I4/mmm) -0.013, +504
CsZn2F6 (Fd-3m) -2.318, +518
Zn2Ni (Cmm2) -0.208, +521
Cs2MgZn3F12 (R-3m) -2.509, +525
Cs2NiF6 (Fm-3m) -2.338, +534
MgNiF5 (C2/c) -2.602, +542
MgNiF5 (P21/c) -2.600, +543
Cs2ZnF5 (P4/mmm) -2.391, +544
Cs2NiF6 (P-3m1) -2.323, +549
Zn2Ni (P4/mmm) -0.173, +557
ZnNiF5 (C2/c) -2.076, +559
ZnNiF5 (P21/c) -2.076, +559
MgNi7 (Fm-3m) -0.020, +561
Zn7Ni3 (C2/m) -0.195, +570
Zn2Ni (P6222) -0.158, +571
MgZn5Ni6 (Immm) -0.265, +579
Zn9Ni4 (I-43m) -0.176, +582
CsZn2F6 (P-31m) -2.253, +583
Zn5Ni2 (P4/mbm) -0.180, +601
Zn53Ni16 (Cmce) -0.210, +630
Zn3Ni (I4/mmm) -0.188, +633
Zn10Ni3 (Cm) -0.208, +633
Zn3Ni (P63/mmc) -0.185, +635
Zn3Ni (Pm-3m) -0.175, +645
MgZn4Ni5 (P4/mmm) -0.254, +649
Zn4Ni (I4/m) -0.150, +725
Cs3F4 (I4/mmm) -2.331, +730
MgZn3Ni4 (P4/mmm) -0.254, +737
Zn11Ni2 (I-43m) -0.167, +759
CsZn3F9 (P6/mmm) -2.084, +765
CsZnF4 (C2/c) -2.148, +767
Zn5Ni (P-62m) -0.124, +788
MgZn8Ni4 (I4/mmm) -0.227, +804
Zn6Ni (Cmcm) -0.119, +818
Zn22Ni3 (C2/m) -0.134, +829
Zn13Ni2 (P-1) -0.082, +866
MgNiF6 (R-3) -2.311, +873
NiF3 (R-3) -1.729, +874
ZnNiF6 (R-3) -1.853, +887
NiF3 (R-3c) -1.712, +891
NiF3 (Pnma) -1.705, +898
Zn13Ni (C2/m) -0.070, +946
Zn15Ni (P-6m2) -0.050, +976
Mg2Ni7 (R-3m) -0.053, +981
Cs2ZnF6 (Fm-3m) -2.004, +990
MgNi3 (R-3m) -0.091, +1072
Zn (P63/mmc) 0.000, +1094
Zn (R-3m) 0.007, +1101
MgNi3 (Pm-3m) -0.055, +1108
MgNi3 (P63/mmc) -0.051, +1112
MgZn3Ni2 (P6/mmm) -0.203, +1119
Zn (Fm-3m) 0.026, +1120
CsZn13 (Fm-3c) -0.031, +1164
MgZnNi2 (Fm-3m) -0.218, +1218
Ni2F7 (C2/c) -1.461, +1239
Ni2F7 (P21) -1.446, +1254
Ni2F7 (C2/c) -1.443, +1256
CsF2 (I4/mmm) -1.851, +1301
MgNi2 (P63/mmc) -0.183, +1368
MgNi2 (Fd-3m) -0.178, +1372
MgZn13 (Fm-3c) 0.025, +1372
MgNi2 (P63/mmc) -0.177, +1373
MgZn12 (I4/mmm) 0.012, +1380
CsZn3 (R-3m) 0.017, +1466
Mg2Zn17 (R-3m) 0.007, +1475
NiF4 (I41md) -1.292, +1485
NiF4 (I41/a) -1.289, +1487
MgZn8 (I4/mmm) 0.004, +1493
Mg2ZnNi3 (P63/mmc) -0.230, +1503
Mg2Zn11 (Pm-3) -0.056, +1586
MgZnNi (Imma) -0.254, +1661
MgZn5 (P-62m) -0.019, +1668
MgZn5 (C2/m) -0.018, +1668
MgZn5 (Pnma) -0.005, +1682
MgZn5 (P6/mmm) 0.004, +1691
CsF3 (Pnma) -1.414, +1817
CsF3 (P212121) -1.408, +1824
CsF3 (P21) -1.408, +1824
Mg3Zn11 (Immm) -0.030, +1826
Mg2Zn7 (R-3m) -0.044, +1840
Mg2Zn3Ni (R-3m) -0.227, +1870
MgZn3 (C2/m) -0.065, +1918
CsF3 (P212121) -1.309, +1922
MgZn3 (P63/mmc) -0.053, +1930
Mg2Zn5 (Ibam) -0.055, +2055
MgZn2 (P63/mmc) -0.120, +2159
MgZn2 (Fd-3m) -0.109, +2170
MgNi (Fd-3m) -0.150, +2176
CsF4 (P21/c) -1.102, +2178
MgNi (Pm-3m) -0.135, +2191
MgNi (P4/mmm) -0.135, +2191
MgZn2 (Imma) -0.077, +2202
Mg4Zn7 (C2/m) -0.114, +2273
Mg3ZnNi2 (Fd-3m) -0.203, +2305
CsF5 (P21/m) -0.882, +2429
Mg2Zn3 (Cmce) -0.066, +2450
Cs (Im-3m) 0.000, +2515
Cs (P63/mmc) 0.001, +2516
Cs (Pbcm) 0.001, +2516
Mg21Zn25 (R-3c) -0.102, +2616
Mg5Zn6 (Cmmm) -0.080, +2631
Mg6Zn7 (R-3m) -0.083, +2652
MgZn (Fd-3m) -0.093, +2779
MgZn (Cmcm) -0.087, +2786
MgZn (R-3m) -0.061, +2811
MgZn (P63/mmc) -0.058, +2814
Mg3ZnNi (P21/c) -0.130, +2879
Mg2Ni (P6222) -0.151, +2950
Mg2Ni (I4/mcm) -0.146, +2954
Mg2Ni (Fd-3m) -0.116, +2984
Mg6Zn5 (C2/m) -0.040, +2994
Mg5Zn4 (C2/m) -0.017, +3052
Mg4Zn3 (P6/mmm) -0.053, +3074
Mg7Zn5 (C2/m) -0.029, +3140
Mg3Zn2 (P42/mnm) -0.076, +3152
Mg3Zn2 (Immm) -0.044, +3184
Mg5Ni2 (P63/mmc) -0.099, +3223
Mg5Zn3 (P63/mcm) -0.056, +3261
Mg5Zn3 (I4/mcm) -0.042, +3275
Mg2Zn (I4/mcm) -0.063, +3402
Mg3Ni (P42/mnm) -0.084, +3404
Mg3Ni (P63cm) -0.075, +3413
Mg2Zn (Pnma) -0.051, +3414
Mg2Zn (I4/mmm) -0.033, +3432
Mg2Zn (Cmcm) -0.028, +3437
Mg3Ni (P63/mmc) -0.050, +3438
F2 (C2/c) 0.000, +3471
F2 (Cmce) 0.001, +3471
F2 (C2/m) 0.002, +3472
F2 (C2/m) 0.002, +3472
Mg7Zn3 (C2/m) -0.027, +3556
Mg5Zn2 (C2/c) -0.028, +3606
Mg4Ni (I4/m) -0.065, +3655
Mg3Zn (Cmcm) -0.045, +3717
Mg3Zn (P63/mmc) -0.022, +3740
Mg3Zn (R32) -0.007, +3754
Mg3Zn (Pm-3m) -0.003, +3758
Mg5Ni (C2/m) -0.033, +3842
Mg7Zn2 (P-3m1) 0.006, +3866
Mg11Ni2 (I-43m) -0.038, +3898
Mg4Zn (I4/m) -0.004, +3935
Mg6Ni (P-1) -0.029, +3958
Mg5Zn (P-62m) 0.004, +4062
Mg5Zn (Cm) 0.006, +4063
Mg22Ni3 (C2/m) -0.029, +4064
Mg5Zn (Amm2) 0.006, +4064
Mg5Zn (R32) 0.007, +4064
Mg7Zn (P-6m2) 0.005, +4212
Mg8Zn (I4/mmm) 0.014, +4270
Mg15Ni (P-6m2) 0.021, +4380
Mg15Zn (P-6m2) 0.003, +4432
Mg (P63/mmc) 0.000, +4651
Mg (P63/mmc) 0.007, +4658
Mg (Im-3m) 0.030, +4680
Mg (I4/mmm) 0.030, +4680

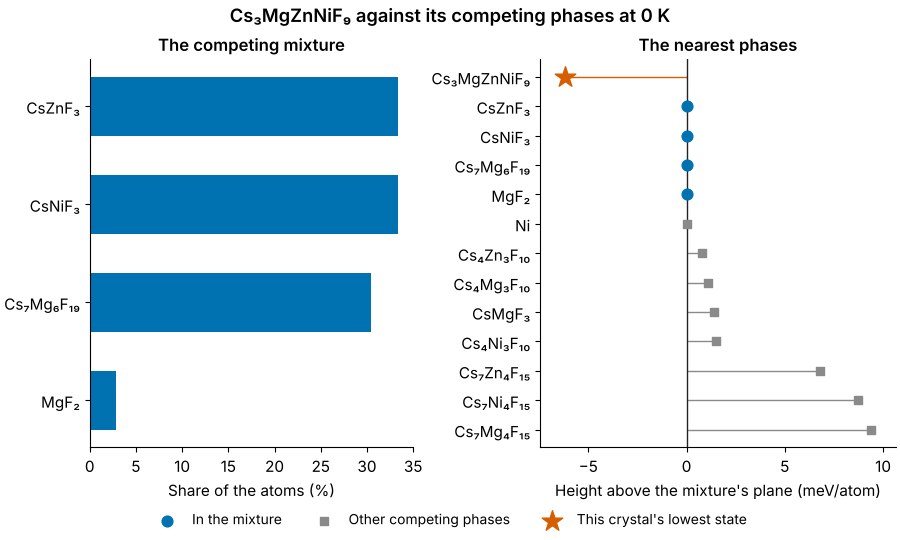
At 0 K the lowest state of Cs3MgZnNiF9 lies 6.2 meV/atom below the lowest mixture of the competing phases that were tried, which by shares of the atoms is 33% CsZnF3, 33% CsNiF3, 30% Cs7Mg6F19 and 2.9% MgF2. On the right, the lowest form of each nearby phase is set against a plane through the mixture's energies. With fewer phases than elements that plane isn't unique, so the other phases' heights depend on its choice.

## The polymorphs against temperature

A polymorph is one ordered structure, or one framework with all its orderings, and states of nearly the same structure count as one. Its free energy is its static energy, with the free energy of its own orderings if it has any, plus harmonic vibrations, which for a framework are interpolated between those of up to three orderings. The symmetry copies of a framework's lowest ordering don't count as entropy in it. Polymorphs don't mix: at each temperature the crystal takes the one of lowest free energy. The harmonic estimate flatters floppy frameworks, above all when hot, and knows nothing of melting. Orderings are worked out for only a few frameworks at most, so any other polymorph has no entropy of mixing, and its free energy is an upper bound.

The polymorphs in order of free energy at 300 K, with the space group (at a tolerance of its own, so it can differ from the other tables') and the volume in Å³/atom of the lowest state, and the energy in meV per atom above the products: static, and then the free energy at 100, 300, 600 and 900 K:
F1, P-1, 15.88: -6.2; -6.5, -5.8, -5.5, -6.0 (orderings of one framework)
F2, P1, 15.44: -1.8; -2.0, -0.5, +0.8, +1.3 (orderings of one framework)
F3, C2/m, 15.06: +4.9; +4.5, +6.2, +8.3, +10.1 (orderings of one framework)
S927, R3m, 15.96: +6.7; +6.9, +8.8, +12.1, +15.4
S934, P1, 15.50: +7.2; +7.4, +9.5, +12.8, +16.1 (its lowest state is S930; vibrations borrowed from the most alike state)
S1079, Cm, 17.31: +20.3; +19.1, +16.2, +12.9, +9.6 (its lowest state is S1074; soft modes, so its free energy is rough)
S1194, P1, 16.32: +37.7; +36.6, +36.0, +35.5, +34.9
S1489, P1, 18.60: +46.2; +44.1, +39.6, +33.7, +27.8 (soft modes, so its free energy is rough)
F4, P4/nmm, 14.50: +40.3; +39.0, +41.3, +44.1, +46.5 (orderings of one framework)

Would Cs3MgZnNiF9 split into other compounds? At each temperature in K, its lowest polymorph, that polymorph's free energy in meV per atom above the products', so that it splits where this is positive, and the reaction:
0 (static): S1, -6.2; 7 Cs3MgZnNiF9 → 7 CsNiF3 + MgF2 + Cs7Mg6F19 + 7 CsZnF3
100: F1, -6.5; 21 Cs3MgZnNiF9 → 9 MgF2 + 7 Cs4Zn3F10 + 2 Cs7Mg6F19 + 21 CsNiF3
200: F1, -6.2; 12 Cs3MgZnNiF9 → 4 Cs4Ni3F10 + 9 MgF2 + Cs4Mg3F10 + 4 Cs4Zn3F10
300: F1, -5.8; 12 Cs3MgZnNiF9 → 4 Cs4Ni3F10 + 9 MgF2 + Cs4Mg3F10 + 4 Cs4Zn3F10
450: F1, -5.5; 12 Cs3MgZnNiF9 → 4 Cs4Ni3F10 + 9 MgF2 + Cs4Mg3F10 + 4 Cs4Zn3F10
600: F1, -5.5; 12 Cs3MgZnNiF9 → 4 Cs4Ni3F10 + 9 MgF2 + Cs4Mg3F10 + 4 Cs4Zn3F10
750: F1, -5.7; 12 Cs3MgZnNiF9 → 4 Cs4Ni3F10 + 9 MgF2 + Cs4Mg3F10 + 4 Cs4Zn3F10
900: F1, -6.0; 12 Cs3MgZnNiF9 → 4 Cs4Ni3F10 + 9 MgF2 + Cs4Mg3F10 + 4 Cs4Zn3F10

In this potential, at 100 K Cs3MgZnNiF9 would not split into Cs4Zn3F10, Cs7Mg6F19, CsNiF3 and MgF2; at 200, 300, 450, 600, 750 and 900 K it would not split into Cs4Mg3F10, Cs4Ni3F10, Cs4Zn3F10 and MgF2. The products are the lowest mixture of the competing phases at each temperature, as ordered harmonic solids or ideal gases at 1 bar. There are no liquids, so a temperature at which a gas appears is rough. They form no solid solutions, which flatters a hot crystal. Nothing here says how fast it would split. Among the products at 0 K, Cs7Mg6F19 and CsZnF3 came from a known structure with an element swapped.

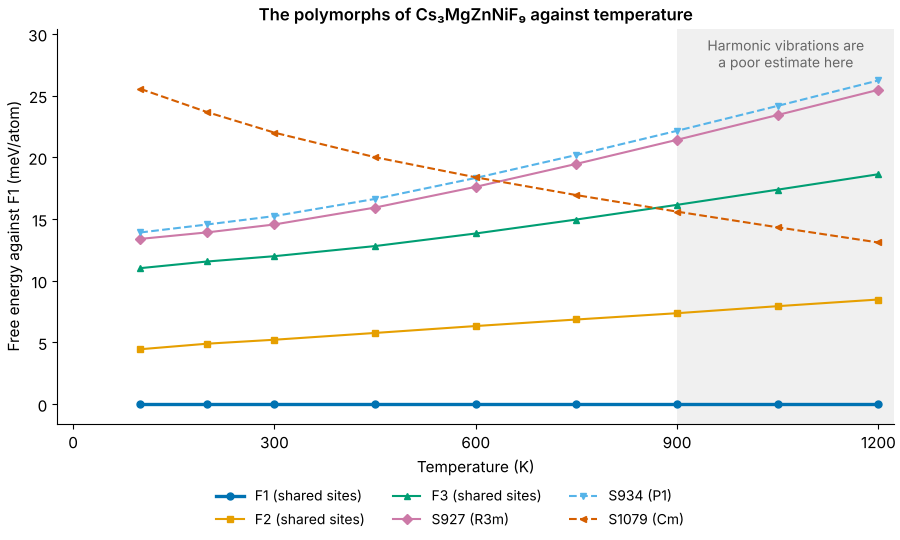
The free energies of the 6 polymorphs that come nearest to the lowest at some temperature up to 900 K, each with harmonic vibrations and any orderings of its own. The lowest is F1 from 100 to 900 K. The next is F2 at 300 K, 5.2 meV/atom higher, and F2 at 900 K, 7.4 meV/atom higher. Dashed lines are rough: S1079 owes much to soft modes, where the harmonic estimate is poor, and S934 has a like state's vibrations.

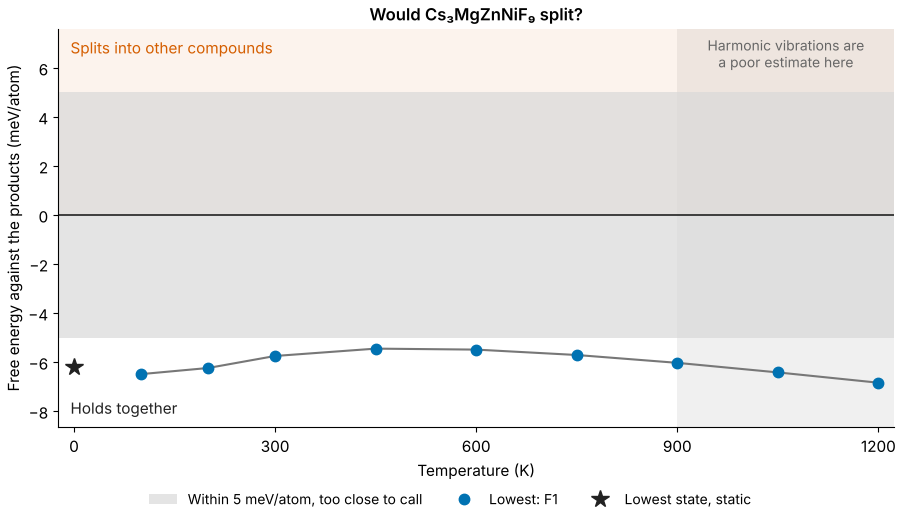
The free energy of the lowest polymorph against the lowest products at each temperature, in the learned potential with harmonic vibrations on both sides. It lies at -5.8 meV/atom at 300 K and -6.0 at 900 K. The products are Cs4Mg3F10, Cs4Ni3F10, Cs4Zn3F10 and MgF2 at 300 K, and the same at 900 K. They form no solid solutions, and nothing is allowed to melt.
